# Phonon polaritons: Ba3Sr2PbSe6O18, polymorph F1

The nominal charges in Ba3Sr2PbSe6O18 are Ba +2, Sr +2, Pb +2, Se +4 and O -2.

## Ordering F1-1 (P1)

It stands for 42% of the polymorph at 300 K. Its modes are its own, so what follows isn't averaged with other orderings.

The modes are from r²SCAN+rVV10, and the response to a field from r²SCAN, in our DFT code. The log of the vibrations tells of the occupations.

Light and a polar vibration of the same frequency mix into a phonon polariton. Its wave vector is k = 2πν√ε(ν), where ε(ν) is ε∞ plus each mode's S/(ν₀² − ν²). The strengths S follow from the Born charges and the modes, and are printed in the log of the infrared spectrum.

With ε∞ of 3.353, 3.479 and 3.526 along x, y and z, and without damping, these give the following. A dash marks a negative permittivity, at which no wave travels. Only the diagonal is used, which is approximate in a crystal of this low symmetry.

| cm⁻¹ | ε xx | ε yy | ε zz | k/2π along x, y, z's fields (cm⁻¹) |
| --- | --- | --- | --- | --- |
| 15.4 | 46.70 | 27.62 | 42.32 | 105 81 100 |
| 30.4 | 1.41 | 5.73 | 5.64 | 36 73 72 |
| 45.4 | -30.49 | -9.52 | -107.18 | – – – |
| 60.4 | 7.96 | 12.24 | 3.77 | 170 211 117 |
| 75.4 | 9.17 | 0.80 | 6.29 | 228 68 189 |
| 90.4 | 16.15 | 12.88 | 15.26 | 363 324 353 |
| 105.4 | -210.36 | -146.82 | -202.43 | – – – |
| 120.4 | 40.25 | 23.76 | 30.60 | 764 587 666 |
| 135.4 | 14.49 | -35.77 | 16.27 | 515 – 546 |
| 150.4 | -4.28 | 1.63 | -5.62 | – 192 – |
| 165.4 | -2.26 | -9.30 | -9.04 | – – – |
| 180.4 | -5.15 | -2.20 | -4.62 | – – – |
| 195.4 | -7.26 | -0.63 | -5.26 | – – – |
| 210.4 | -0.41 | 9.16 | 2.91 | – 637 359 |
| 225.4 | 1.87 | 102.78 | 69.29 | 308 2285 1876 |
| 240.4 | 1.92 | -1.28 | -0.21 | 333 – – |
| 255.4 | 2.55 | 1.32 | 1.64 | 408 293 327 |
| 270.4 | 3.02 | 2.40 | 2.54 | 470 419 431 |
| 285.4 | 3.43 | 3.07 | 3.18 | 528 500 509 |
| 300.4 | 3.81 | 3.59 | 3.71 | 586 569 579 |
| 315.4 | 4.23 | 4.07 | 4.24 | 649 636 649 |
| 330.4 | 4.80 | 4.61 | 4.90 | 724 709 732 |
| 345.4 | 6.59 | 5.71 | 6.75 | 887 825 898 |
| 360.4 | 5.92 | 3.59 | 6.59 | 877 683 925 |
| 375.4 | 4.10 | 5.47 | 6.50 | 760 878 957 |
| 390.4 | 6.10 | 3.84 | 8.59 | 964 765 1144 |
| 405.4 | 4.46 | 1.28 | -2.37 | 856 458 – |
| 420.4 | 10.39 | 6.62 | 3.09 | 1355 1082 739 |
| 435.4 | -19.98 | -9.82 | -3.20 | – – – |
| 450.4 | -2.18 | 0.04 | 1.49 | – 92 549 |
| 465.4 | 0.77 | 1.85 | 2.70 | 409 634 765 |
| 480.4 | 1.48 | 2.50 | 3.04 | 584 759 837 |
| 495.4 | 2.13 | 2.97 | 3.42 | 723 854 916 |
| 510.4 | 2.54 | 3.30 | 3.71 | 813 927 983 |
| 525.4 | 2.84 | 3.57 | 3.96 | 886 993 1045 |
| 540.4 | 3.10 | 3.81 | 4.20 | 951 1055 1107 |
| 555.4 | 3.33 | 4.05 | 4.44 | 1014 1117 1170 |
| 570.4 | 3.55 | 4.28 | 4.70 | 1075 1181 1236 |
| 585.4 | 3.79 | 4.54 | 4.99 | 1139 1248 1308 |
| 600.4 | 4.05 | 4.84 | 5.34 | 1208 1321 1387 |
| 615.4 | 4.36 | 5.20 | 5.78 | 1285 1403 1479 |
| 630.4 | 4.78 | 5.67 | 6.37 | 1378 1501 1591 |
| 645.4 | 5.38 | 6.35 | 7.24 | 1498 1626 1737 |
| 660.4 | 6.45 | 7.43 | 8.73 | 1677 1800 1952 |
| 675.4 | 9.02 | 9.64 | 12.14 | 2029 2097 2354 |
| 690.4 | 32.39 | 21.60 | 39.32 | 3929 3209 4329 |
| 705.4 | 0.88 | 34.29 | 10.63 | 663 4130 2299 |
| 720.4 | -5.81 | -10.20 | -13.03 | – – – |
| 735.4 | -6.70 | -71.14 | -63.38 | – – – |
| 750.4 | 0.35 | -5.32 | -6.05 | 442 – – |
| 765.4 | 1.90 | -1.12 | -1.27 | 1054 – – |
| 780.4 | 3.57 | 0.30 | 0.65 | 1474 426 630 |
| 795.4 | -5.80 | -0.10 | -3.50 | – – – |
| 810.4 | 0.34 | 1.48 | -0.16 | 475 986 – |
| 825.4 | 1.18 | 0.94 | 0.67 | 895 802 677 |
| 840.4 | 1.59 | 1.38 | 1.12 | 1061 988 888 |
| 855.4 | 1.84 | 1.65 | 1.41 | 1161 1098 1017 |
| 870.4 | 2.02 | 1.84 | 1.64 | 1236 1181 1114 |
| 885.4 | 2.15 | 2.00 | 1.82 | 1298 1251 1194 |
| 900.4 | 2.26 | 2.12 | 1.96 | 1352 1311 1262 |
| 915.4 | 2.34 | 2.23 | 2.09 | 1401 1366 1323 |
| 930.4 | 2.42 | 2.32 | 2.19 | 1446 1417 1378 |
| 945.4 | 2.48 | 2.40 | 2.28 | 1489 1464 1429 |
| 960.4 | 2.53 | 2.47 | 2.36 | 1529 1508 1477 |
| 975.4 | 2.58 | 2.53 | 2.43 | 1568 1550 1522 |
| 990.4 | 2.63 | 2.58 | 2.50 | 1605 1591 1565 |
| 1005.4 | 2.67 | 2.63 | 2.55 | 1642 1631 1607 |
| 1020.4 | 2.70 | 2.67 | 2.61 | 1677 1669 1647 |

Where some of the whole tensor's principal values are negative and others positive the crystal is hyperbolic, and guides light on cones. These are the ranges over which the number of negative values stays the same, leaving out those narrower than 3 cm⁻¹:

| From (cm⁻¹) | To (cm⁻¹) | Signs |
| --- | --- | --- |
| 20 | 35 | one principal value negative |
| 45 | 51 | one principal value negative |
| 107 | 112 | one principal value negative |
| 116 | 120 | one principal value negative |
| 129 | 132 | one principal value negative |
| 152 | 155 | one principal value negative |
| 155 | 159 | two negative |
| 170 | 178 | one principal value negative |
| 181 | 185 | one principal value negative |
| 195 | 200 | one principal value negative |
| 200 | 205 | one principal value negative |
| 205 | 214 | one principal value negative |
| 216 | 220 | one principal value negative |
| 221 | 224 | one principal value negative |
| 227 | 232 | two negative |
| 232 | 251 | one principal value negative |
| 369 | 377 | one principal value negative |
| 397 | 420 | one principal value negative |
| 432 | 439 | one principal value negative |
| 440 | 450 | one principal value negative |
| 450 | 470 | one principal value negative |
| 472 | 487 | one principal value negative |
| 694 | 709 | one principal value negative |
| 710 | 716 | one principal value negative |
| 717 | 724 | two negative |
| 730 | 735 | one principal value negative |
| 738 | 745 | two negative |
| 747 | 758 | two negative |
| 758 | 772 | two negative |
| 773 | 785 | two negative |
| 786 | 792 | one principal value negative |
| 794 | 798 | one principal value negative |
| 801 | 805 | one principal value negative |
| 805 | 809 | one principal value negative |
| 814 | 820 | one principal value negative |

A flat face binds a surface polariton near where ε rises through −1, and a small sphere resonates where it rises through −2. Taking each axis as if it were isotropic, and leaving out crossings that lie within 1 cm⁻¹ of a mode with strength along that axis:

| Axis | ε = −1 (cm⁻¹) | ε = −2 (cm⁻¹) |
| --- | --- | --- |
| x | 29, 109, 127, 131, 141, 154, 162, 166, 181, 208, 351, 371, 398, 454, 704, 713, 728, 748, 799, 803 | 28, 109, 127, 131, 141, 154, 181, 203, 370, 398, 704, 712, 736, 802 |
| y | 25, 109, 157, 181, 195, 216, 241, 402, 439, 447, 696, 715, 727, 745, 766, 794, 814 | 24, 109, 144, 157, 180, 193, 216, 238, 401, 438, 443, 446, 696, 715, 727, 744, 756, 761, 794 |
| z | 26, 47, 59, 107, 126, 137, 159, 163, 168, 181, 201, 237, 370, 407, 437, 701, 711, 724, 727, 732, 745, 767, 799, 803 | 26, 47, 58, 107, 159, 163, 181, 199, 235, 370, 406, 436, 701, 711, 723, 727, 731, 744, 762, 802 |

With a break of under 0.5 cm⁻¹ taken as none, the widest band in which ε is under −1 is 191.6–207.5 cm⁻¹ along x, 225.8–241.3 cm⁻¹ along y and 747.1–767.1 cm⁻¹ along z. Such a band can end within 1 cm⁻¹ of a mode, and so at a crossing that the table leaves out.

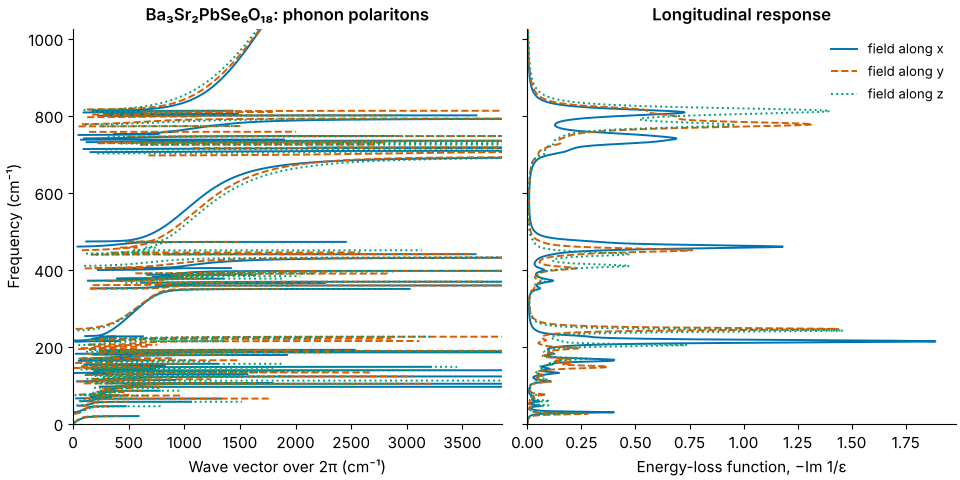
Left: the dispersion of light in ordering F1-1 (P1), without damping, for a field along each Cartesian axis. No wave travels where a curve is missing. Right: the energy-loss function with the assumed widths, which peaks at the longitudinal frequencies.

The widest ranges over which it is hyperbolic without a break, on a grid with steps of 0.17 cm⁻¹, are 716–820, 140–178 and 178–214 cm⁻¹.

## Ordering F1-24 (P1)

It stands for 29% of the polymorph at 300 K. Its modes are its own, so what follows isn't averaged with other orderings.

The modes are from r²SCAN+rVV10, and the response to a field from r²SCAN, in our DFT code.

Light and a polar vibration of the same frequency mix into a phonon polariton. Its wave vector is k = 2πν√ε(ν), where ε(ν) is ε∞ plus each mode's S/(ν₀² − ν²). The strengths S follow from the Born charges and the modes, and are printed in the log of the infrared spectrum.

With ε∞ of 3.350, 3.482 and 3.521 along x, y and z, and without damping, these give the following. A dash marks a negative permittivity, at which no wave travels. Only the diagonal is used, which is approximate in a crystal of this low symmetry.

| cm⁻¹ | ε xx | ε yy | ε zz | k/2π along x, y, z's fields (cm⁻¹) |
| --- | --- | --- | --- | --- |
| 15.4 | 12.88 | 11.68 | 15.66 | 55 53 61 |
| 30.4 | 14.88 | 12.89 | 18.90 | 117 109 132 |
| 45.4 | 21.58 | 18.73 | -35.47 | 211 196 – |
| 60.4 | 5.22 | 7.59 | -15.83 | 138 166 – |
| 75.4 | 15.44 | 15.77 | 0.92 | 296 299 72 |
| 90.4 | -2.82 | -7.36 | 14.31 | – – 342 |
| 105.4 | -65.34 | -24.57 | -53.05 | – – – |
| 120.4 | 6.14 | 13.29 | 6.51 | 298 439 307 |
| 135.4 | 0.75 | -9.27 | -8.35 | 117 – – |
| 150.4 | -1.46 | 0.41 | 10.75 | – 97 493 |
| 165.4 | -8.87 | -13.39 | -15.65 | – – – |
| 180.4 | 9.06 | 5.77 | 7.72 | 543 433 501 |
| 195.4 | -3.09 | 1.41 | -4.57 | – 232 – |
| 210.4 | -0.04 | 7.69 | 6.05 | – 584 517 |
| 225.4 | 2.82 | 805.87 | 549.08 | 379 6399 5282 |
| 240.4 | 1.72 | -1.80 | -0.89 | 315 – – |
| 255.4 | 2.45 | 1.17 | 1.36 | 400 276 297 |
| 270.4 | 2.95 | 2.32 | 2.37 | 465 412 416 |
| 285.4 | 3.37 | 3.02 | 3.04 | 524 496 498 |
| 300.4 | 3.75 | 3.55 | 3.60 | 582 566 570 |
| 315.4 | 4.15 | 4.03 | 4.13 | 643 633 641 |
| 330.4 | 4.67 | 4.55 | 4.76 | 714 705 721 |
| 345.4 | 5.65 | 5.35 | 5.94 | 821 799 842 |
| 360.4 | 10.31 | 2.03 | 9.58 | 1157 514 1115 |
| 375.4 | 4.20 | 5.36 | 4.36 | 769 869 784 |
| 390.4 | 4.97 | -5.43 | 2.20 | 871 – 579 |
| 405.4 | 4.79 | 0.79 | -0.96 | 888 360 – |
| 420.4 | 9.52 | 6.04 | 3.14 | 1297 1034 745 |
| 435.4 | -36.54 | -19.73 | -7.57 | – – – |
| 450.4 | -2.13 | -0.21 | 1.62 | – – 573 |
| 465.4 | 0.61 | 1.76 | 2.63 | 363 618 754 |
| 480.4 | 1.51 | 2.49 | 3.08 | 591 758 843 |
| 495.4 | 2.13 | 2.96 | 3.44 | 724 852 919 |
| 510.4 | 2.54 | 3.30 | 3.73 | 813 927 985 |
| 525.4 | 2.84 | 3.57 | 3.98 | 885 993 1048 |
| 540.4 | 3.09 | 3.81 | 4.22 | 950 1055 1110 |
| 555.4 | 3.32 | 4.05 | 4.46 | 1012 1117 1173 |
| 570.4 | 3.54 | 4.29 | 4.72 | 1074 1181 1239 |
| 585.4 | 3.78 | 4.54 | 5.01 | 1137 1248 1311 |
| 600.4 | 4.03 | 4.84 | 5.37 | 1206 1321 1391 |
| 615.4 | 4.35 | 5.21 | 5.81 | 1283 1404 1484 |
| 630.4 | 4.77 | 5.69 | 6.42 | 1376 1503 1597 |
| 645.4 | 5.40 | 6.38 | 7.32 | 1499 1630 1746 |
| 660.4 | 6.56 | 7.54 | 8.91 | 1692 1813 1971 |
| 675.4 | 10.15 | 10.39 | 13.10 | 2152 2177 2445 |
| 690.4 | -5.03 | 3.57 | 3.02 | – 1304 1199 |
| 705.4 | 0.82 | 20.95 | 5.48 | 640 3229 1652 |
| 720.4 | -6.20 | -37.81 | -21.70 | – – – |
| 735.4 | -1.39 | -19.08 | -18.57 | – – – |
| 750.4 | 6.76 | 38.81 | 26.79 | 1951 4675 3884 |
| 765.4 | 1.77 | -1.63 | -1.35 | 1019 – – |
| 780.4 | 3.29 | 0.20 | 0.61 | 1416 353 610 |
| 795.4 | -8.10 | -1.34 | -5.00 | – – – |
| 810.4 | -0.01 | 1.80 | -0.13 | – 1088 – |
| 825.4 | 1.13 | 0.98 | 0.67 | 877 815 676 |
| 840.4 | 1.58 | 1.39 | 1.12 | 1055 990 889 |
| 855.4 | 1.83 | 1.64 | 1.42 | 1159 1097 1019 |
| 870.4 | 2.01 | 1.84 | 1.64 | 1235 1180 1115 |
| 885.4 | 2.15 | 1.99 | 1.82 | 1298 1249 1194 |
| 900.4 | 2.26 | 2.12 | 1.96 | 1352 1310 1262 |
| 915.4 | 2.34 | 2.22 | 2.09 | 1402 1365 1322 |
| 930.4 | 2.42 | 2.31 | 2.19 | 1447 1416 1377 |
| 945.4 | 2.48 | 2.39 | 2.28 | 1489 1463 1428 |
| 960.4 | 2.54 | 2.46 | 2.36 | 1530 1507 1476 |
| 975.4 | 2.59 | 2.52 | 2.43 | 1569 1550 1521 |
| 990.4 | 2.63 | 2.58 | 2.49 | 1606 1591 1564 |
| 1005.4 | 2.67 | 2.63 | 2.55 | 1642 1630 1606 |
| 1020.4 | 2.70 | 2.67 | 2.60 | 1678 1668 1646 |

Where some of the whole tensor's principal values are negative and others positive the crystal is hyperbolic, and guides light on cones. These are the ranges over which the number of negative values stays the same, leaving out those narrower than 3 cm⁻¹:

| From (cm⁻¹) | To (cm⁻¹) | Signs |
| --- | --- | --- |
| 105 | 111 | one principal value negative |
| 119 | 122 | one principal value negative |
| 130 | 134 | one principal value negative |
| 155 | 159 | one principal value negative |
| 170 | 174 | one principal value negative |
| 202 | 208 | one principal value negative |
| 212 | 216 | one principal value negative |
| 219 | 225 | one principal value negative |
| 232 | 238 | two negative |
| 238 | 254 | one principal value negative |
| 370 | 374 | one principal value negative |
| 398 | 402 | one principal value negative |
| 403 | 420 | one principal value negative |
| 433 | 442 | one principal value negative |
| 442 | 472 | one principal value negative |
| 473 | 486 | one principal value negative |
| 686 | 694 | one principal value negative |
| 701 | 707 | one principal value negative |
| 714 | 719 | two negative |
| 727 | 730 | two negative |
| 735 | 739 | two negative |
| 751 | 759 | two negative |
| 759 | 762 | two negative |
| 763 | 787 | two negative |
| 787 | 793 | one principal value negative |
| 804 | 809 | one principal value negative |
| 815 | 820 | one principal value negative |

A flat face binds a surface polariton near where ε rises through −1, and a small sphere resonates where it rises through −2. Taking each axis as if it were isotropic, and leaving out crossings that lie within 1 cm⁻¹ of a mode with strength along that axis:

| Axis | ε = −1 (cm⁻¹) | ε = −2 (cm⁻¹) |
| --- | --- | --- |
| x | 54, 57, 167, 171, 399, 454, 692, 705, 718, 721, 729, 744, 798, 805 | 54, 107, 167, 170, 196, 206, 399, 451, 692, 704, 718, 721, 728, 733, 797 |
| y | 106, 160, 168, 243, 404, 689, 733, 741, 744, 762, 770, 796 | 106, 160, 167, 240, 441, 689, 733, 744, 749, 760, 764, 795 |
| z | 48, 61, 66, 156, 171, 196, 206, 240, 407, 689, 704, 734, 767 | 48, 66, 155, 196, 237, 438, 689, 704, 733, 797 |

With a break of under 0.5 cm⁻¹ taken as none, the widest band in which ε is under −1 is 433.2–454.4 cm⁻¹ along x, 228.4–242.8 cm⁻¹ along y and 714.3–733.7 cm⁻¹ along z. Such a band can end within 1 cm⁻¹ of a mode, and so at a crossing that the table leaves out.

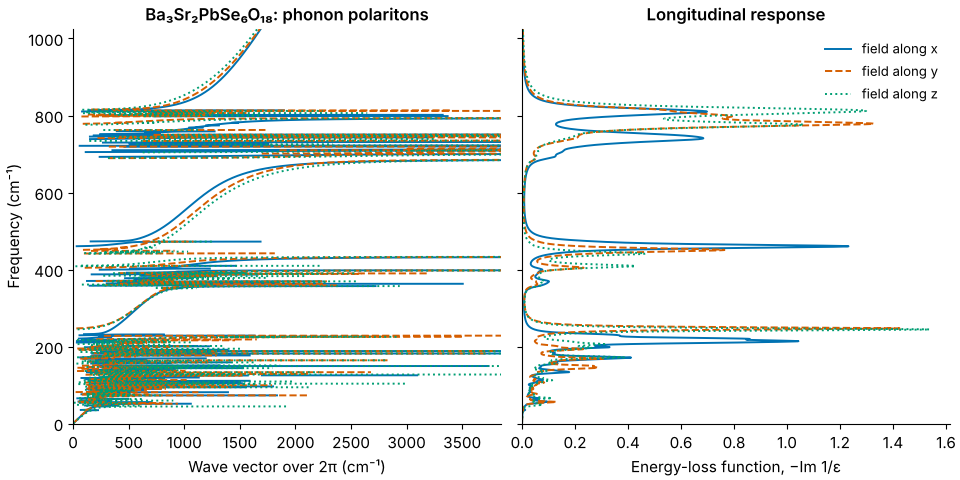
Left: the dispersion of light in ordering F1-24 (P1), without damping, for a field along each Cartesian axis. No wave travels where a curve is missing. Right: the energy-loss function with the assumed widths, which peaks at the longitudinal frequencies.

The widest ranges over which it is hyperbolic without a break, on a grid with steps of 0.17 cm⁻¹, are 713–798, 442–472 and 226–254 cm⁻¹.

## Ordering F1-209 (P1)

It stands for 22% of the polymorph at 300 K. Its modes are its own, so what follows isn't averaged with other orderings.

The modes are from r²SCAN+rVV10, and the response to a field from r²SCAN, in our DFT code.

Light and a polar vibration of the same frequency mix into a phonon polariton. Its wave vector is k = 2πν√ε(ν), where ε(ν) is ε∞ plus each mode's S/(ν₀² − ν²). The strengths S follow from the Born charges and the modes, and are printed in the log of the infrared spectrum.

With ε∞ of 3.346, 3.475 and 3.516 along x, y and z, and without damping, these give the following. A dash marks a negative permittivity, at which no wave travels. Only the diagonal is used, which is approximate in a crystal of this low symmetry.

| cm⁻¹ | ε xx | ε yy | ε zz | k/2π along x, y, z's fields (cm⁻¹) |
| --- | --- | --- | --- | --- |
| 15.4 | 13.62 | 12.20 | 13.57 | 57 54 57 |
| 30.4 | 16.86 | 14.29 | 15.18 | 125 115 118 |
| 45.4 | 54.51 | 27.07 | 121.24 | 335 236 500 |
| 60.4 | 7.39 | 8.50 | 7.71 | 164 176 168 |
| 75.4 | 15.60 | 8.02 | 10.65 | 298 214 246 |
| 90.4 | 6.07 | 13.64 | 0.30 | 223 334 50 |
| 105.4 | 11.30 | 1.26 | 7.71 | 354 118 293 |
| 120.4 | 36.59 | 56.24 | 68.90 | 728 903 999 |
| 135.4 | 5.38 | -94.99 | -75.41 | 314 – – |
| 150.4 | 21.64 | 0.71 | 22.77 | 700 126 718 |
| 165.4 | -12.09 | -0.90 | -25.34 | – – – |
| 180.4 | 68.64 | 32.78 | 95.99 | 1495 1033 1767 |
| 195.4 | -16.48 | 1.42 | -10.69 | – 233 – |
| 210.4 | 0.62 | 32.60 | -7.26 | 166 1201 – |
| 225.4 | 6.70 | 71.81 | 24.57 | 583 1910 1117 |
| 240.4 | 1.74 | -2.10 | -0.87 | 317 – – |
| 255.4 | 2.46 | 1.12 | 1.41 | 401 270 304 |
| 270.4 | 2.97 | 2.30 | 2.40 | 466 410 419 |
| 285.4 | 3.38 | 3.01 | 3.06 | 525 495 499 |
| 300.4 | 3.77 | 3.54 | 3.60 | 583 565 570 |
| 315.4 | 4.18 | 4.02 | 4.12 | 645 633 640 |
| 330.4 | 4.70 | 4.55 | 4.74 | 717 705 719 |
| 345.4 | 5.81 | 5.40 | 5.87 | 832 803 837 |
| 360.4 | -2.57 | 2.38 | 2.93 | – 556 617 |
| 375.4 | 5.40 | 5.67 | 7.88 | 872 894 1054 |
| 390.4 | 6.81 | 10.74 | 12.61 | 1019 1279 1386 |
| 405.4 | 8.58 | 3.60 | 2.43 | 1187 769 631 |
| 420.4 | 10.02 | 6.02 | 3.09 | 1331 1031 739 |
| 435.4 | -26.93 | -13.23 | -4.84 | – – – |
| 450.4 | -2.25 | 0.07 | 1.52 | – 116 555 |
| 465.4 | 0.47 | 1.75 | 2.54 | 319 616 741 |
| 480.4 | 1.54 | 2.51 | 3.05 | 596 762 839 |
| 495.4 | 2.14 | 2.97 | 3.40 | 725 854 914 |
| 510.4 | 2.55 | 3.30 | 3.68 | 815 927 979 |
| 525.4 | 2.86 | 3.57 | 3.93 | 888 993 1041 |
| 540.4 | 3.11 | 3.81 | 4.16 | 954 1055 1103 |
| 555.4 | 3.35 | 4.04 | 4.40 | 1016 1117 1165 |
| 570.4 | 3.58 | 4.28 | 4.65 | 1079 1180 1230 |
| 585.4 | 3.82 | 4.54 | 4.94 | 1144 1247 1301 |
| 600.4 | 4.09 | 4.84 | 5.27 | 1213 1320 1379 |
| 615.4 | 4.41 | 5.20 | 5.69 | 1293 1404 1468 |
| 630.4 | 4.85 | 5.68 | 6.26 | 1389 1503 1577 |
| 645.4 | 5.51 | 6.38 | 7.08 | 1515 1631 1717 |
| 660.4 | 6.73 | 7.56 | 8.46 | 1713 1816 1921 |
| 675.4 | 10.06 | 10.32 | 11.66 | 2143 2170 2306 |
| 690.4 | -1065.98 | -651.26 | -673.12 | – – – |
| 705.4 | 0.26 | 10.36 | 19.16 | 361 2271 3088 |
| 720.4 | -105.05 | -438.29 | -74.18 | – – – |
| 735.4 | -1.36 | -9.05 | -8.50 | – – – |
| 750.4 | 0.64 | -3.44 | -2.96 | 601 – – |
| 765.4 | 1.66 | -0.85 | -0.98 | 988 – – |
| 780.4 | 3.25 | 3.12 | 0.74 | 1406 1378 671 |
| 795.4 | 80.46 | 20.58 | 40.46 | 7135 3608 5059 |
| 810.4 | -0.12 | 0.64 | -0.20 | – 647 – |
| 825.4 | 1.17 | 1.05 | 0.66 | 894 844 671 |
| 840.4 | 1.59 | 1.42 | 1.11 | 1061 1000 885 |
| 855.4 | 1.84 | 1.66 | 1.41 | 1161 1103 1016 |
| 870.4 | 2.02 | 1.85 | 1.63 | 1236 1184 1113 |
| 885.4 | 2.15 | 2.00 | 1.81 | 1298 1252 1192 |
| 900.4 | 2.25 | 2.12 | 1.96 | 1352 1312 1260 |
| 915.4 | 2.34 | 2.23 | 2.08 | 1400 1366 1321 |
| 930.4 | 2.41 | 2.32 | 2.19 | 1445 1417 1376 |
| 945.4 | 2.48 | 2.40 | 2.28 | 1488 1463 1427 |
| 960.4 | 2.53 | 2.46 | 2.36 | 1528 1508 1475 |
| 975.4 | 2.58 | 2.53 | 2.43 | 1567 1550 1520 |
| 990.4 | 2.62 | 2.58 | 2.49 | 1604 1591 1563 |
| 1005.4 | 2.66 | 2.63 | 2.55 | 1640 1630 1605 |
| 1020.4 | 2.70 | 2.67 | 2.60 | 1675 1668 1645 |

Where some of the whole tensor's principal values are negative and others positive the crystal is hyperbolic, and guides light on cones. These are the ranges over which the number of negative values stays the same, leaving out those narrower than 3 cm⁻¹:

| From (cm⁻¹) | To (cm⁻¹) | Signs |
| --- | --- | --- |
| 54 | 60 | one principal value negative |
| 109 | 116 | one principal value negative |
| 122 | 128 | one principal value negative |
| 148 | 152 | one principal value negative |
| 168 | 173 | one principal value negative |
| 195 | 198 | one principal value negative |
| 206 | 209 | one principal value negative |
| 218 | 224 | one principal value negative |
| 229 | 233 | two negative |
| 236 | 254 | one principal value negative |
| 402 | 405 | one principal value negative |
| 406 | 421 | one principal value negative |
| 433 | 439 | one principal value negative |
| 440 | 445 | one principal value negative |
| 447 | 452 | one principal value negative |
| 452 | 473 | one principal value negative |
| 473 | 486 | one principal value negative |
| 690 | 700 | one principal value negative |
| 700 | 707 | one principal value negative |
| 734 | 737 | two negative |
| 746 | 753 | two negative |
| 753 | 762 | two negative |
| 763 | 780 | two negative |
| 781 | 788 | two negative |
| 788 | 791 | one principal value negative |
| 792 | 795 | one principal value negative |
| 810 | 813 | one principal value negative |
| 814 | 819 | one principal value negative |

A flat face binds a surface polariton near where ε rises through −1, and a small sphere resonates where it rises through −2. Taking each axis as if it were isotropic, and leaving out crossings that lie within 1 cm⁻¹ of a mode with strength along that axis:

| Axis | ε = −1 (cm⁻¹) | ε = −2 (cm⁻¹) |
| --- | --- | --- |
| x | 55, 89, 102, 110, 157, 164, 169, 182, 208, 361, 704, 721, 736, 793, 802 | 55, 89, 110, 157, 164, 169, 194, 199, 208, 360, 451, 703, 721, 733, 793 |
| y | 55, 191, 243, 400, 404, 439, 695, 722, 743, 762, 765, 770, 797 | 55, 57, 164, 194, 241, 400, 404, 439, 695, 722, 742, 758 |
| z | 58, 124, 156, 169, 182, 208, 240, 408, 438, 441, 695, 712, 765, 793, 801 | 57, 90, 124, 127, 156, 168, 182, 208, 237, 407, 437, 694, 712, 752, 793 |

With a break of under 0.5 cm⁻¹ taken as none, the widest band in which ε is under −1 is 440.1–454.4 cm⁻¹ along x, 228.1–243.5 cm⁻¹ along y and 727.6–752.2 cm⁻¹ along z. Such a band can end within 1 cm⁻¹ of a mode, and so at a crossing that the table leaves out.

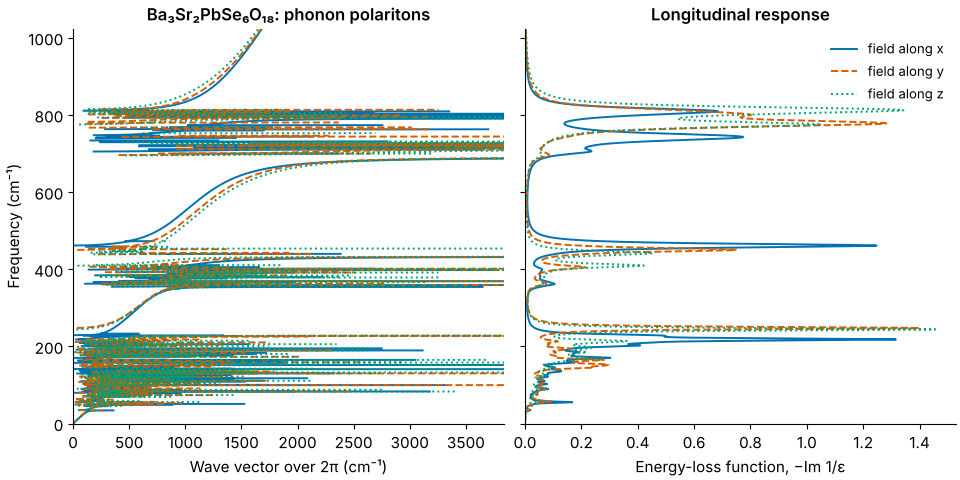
Left: the dispersion of light in ordering F1-209 (P1), without damping, for a field along each Cartesian axis. No wave travels where a curve is missing. Right: the energy-loss function with the assumed widths, which peaks at the longitudinal frequencies.

The widest ranges over which it is hyperbolic without a break, on a grid with steps of 0.17 cm⁻¹, are 715–803, 227–254 and 153–178 cm⁻¹.
